# The statistical mechanics of Ru5W3O20

The nominal charges in Ru5W3O20 are Ru +5, W +5 and O -2. This works out the orderings within each of its polymorphs, which polymorph is lowest at each temperature, and whether it would split into other compounds. These energies come from a learned interatomic potential, not from DFT, and are for static structures at zero pressure. Heights are in meV per atom above the lowest state that the search found. A structure is given by its space group, its conventional cell in Å and degrees, and one atom of each site, with its Wyckoff position and fractional coordinates. Wave vectors and meshes refer to the primitive cell that was calculated, which isn't always the one printed. An atom's neighbours are those within 1.2 times the distance of its nearest, with each distance scaled by the two atoms' covalent radii, and any within the sum of those radii.

## Exchanges

The energy in eV to exchange two atoms and relax, from the cheapest to the dearest exchange tried:
In S1, in a cell of 56 atoms: Ru with W, 0.38 to 0.99.
In S257, in a cell of 56 atoms: Ru with W, 0.06 to 0.57.
In S524, in a cell of 56 atoms: Ru with W, -0.32 to 1.07.

## Framework F1

Framework F1 was taken from state S1. In its cell of 56 atoms, Ru and W share sites, which gives 8008 arrangements. With the shared sites taken as alike it has space group C2221, and 8 symmetry operations map the cell on itself. Symmetry leaves 1066 distinct ones, and all were relaxed.

At 300 K, kT = 0.02585 eV. For F1, the 10 largest terms g exp(−ΔE/kT), with ΔE in eV for the cell of 56 atoms above its lowest ordering, and g the number of arrangements that an ordering stands for:
2 × exp(−0.0000/0.02585) = 2
2 × exp(−0.0002/0.02585) = 1.987
8 × exp(−0.3315/0.02585) = 2.157e-05
8 × exp(−0.3469/0.02585) = 1.191e-05
8 × exp(−0.3550/0.02585) = 8.683e-06
8 × exp(−0.4011/0.02585) = 1.463e-06
4 × exp(−0.3844/0.02585) = 1.395e-06
8 × exp(−0.4061/0.02585) = 1.204e-06
8 × exp(−0.4120/0.02585) = 9.572e-07
8 × exp(−0.4179/0.02585) = 7.624e-07
The other 1056 orderings add 1.78e-06.
Z = 3.987, so F = −kT ln Z = -0.0358 eV for the cell, or -0.64 meV/atom. The mean ΔE is 0.0001 eV, so S = ln Z + ⟨ΔE⟩/kT = 1.383 + 0.003 = 1.386 k for the cell, against ln 8008 = 8.988 k for a random arrangement.

At 900 K, kT = 0.07756 eV. For F1, the 10 largest terms g exp(−ΔE/kT), with ΔE in eV for the cell of 56 atoms above its lowest ordering, and g the number of arrangements that an ordering stands for:
2 × exp(−0.0000/0.07756) = 2
2 × exp(−0.0002/0.07756) = 1.996
8 × exp(−0.3315/0.07756) = 0.1113
8 × exp(−0.3469/0.07756) = 0.09136
8 × exp(−0.3550/0.07756) = 0.08222
8 × exp(−0.4011/0.07756) = 0.04541
8 × exp(−0.4061/0.07756) = 0.04256
8 × exp(−0.4120/0.07756) = 0.03942
8 × exp(−0.4179/0.07756) = 0.03654
4 × exp(−0.3844/0.07756) = 0.02816
The other 1056 orderings add 0.46.
Z = 4.933, so F = −kT ln Z = -0.1238 eV for the cell, or -2.21 meV/atom. The mean ΔE is 0.0889 eV, so S = ln Z + ⟨ΔE⟩/kT = 1.596 + 1.147 = 2.743 k for the cell, against ln 8008 = 8.988 k for a random arrangement.

For F1 against temperature: the mean energy and the free energy of the arrangements (meV/atom above the lowest state, without vibrations), their entropy and heat capacity (k per atom), the lowest ordering's share, and the Warren–Cowley parameters of nearest shared sites (Ru-W), which are negative where unlike neighbours are commoner than by chance. Where the atoms' sizes differ much, that shell can miss the longer bonds, and since the parameters are normalised by the overall composition they can then pass their usual bounds. An ordering's symmetry copies count as arrangements here. A random arrangement's entropy is 0.161 k per atom.
100 K: E 0.0, F -0.2, S 0.025, C 0.000, lowest 50%, α 0.02
200 K: E 0.0, F -0.4, S 0.025, C 0.000, lowest 50%, α 0.02
300 K: E 0.0, F -0.6, S 0.025, C 0.000, lowest 50%, α 0.02
450 K: E 0.0, F -1.0, S 0.025, C 0.002, lowest 50%, α 0.02
600 K: E +0.1, F -1.3, S 0.027, C 0.016, lowest 49%, α 0.02
750 K: E +0.5, F -1.7, S 0.034, C 0.054, lowest 47%, α 0.02
900 K: E +1.6, F -2.2, S 0.049, C 0.110, lowest 41%, α 0.01
1050 K: E +3.3, F -3.0, S 0.069, C 0.148, lowest 32%, α 0.01
1200 K: E +5.2, F -4.0, S 0.089, C 0.148, lowest 23%, α 0.00
1500 K: E +8.4, F -6.7, S 0.117, C 0.099, lowest 11%, α -0.02
1800 K: E +10.5, F -9.9, S 0.132, C 0.061, lowest 5.5%, α -0.03

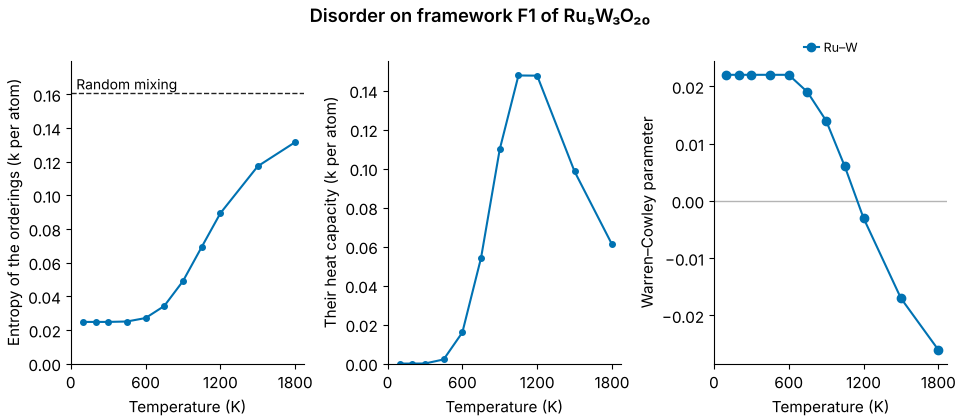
The orderings of framework F1 in equilibrium, without vibrations. Their entropy is 0.025 k per atom at 300 K and 0.049 at 900 K, against 0.161 for random mixing. A negative Warren–Cowley parameter means that unlike neighbours are commoner than by chance.

The lowest ordering of F1:
C2; a 9.970, b 14.696, c 4.618, α 90.0, β 116.7, γ 90.0
Ru 2a 0.500 0.553 0.000
Ru 2b 0.500 0.046 0.500
Ru 4c 0.253 0.148 0.752
Ru 2b 0.500 0.251 0.500
W 4c 0.762 0.871 0.775
W 2a 0.500 0.765 0.000
O 4c 0.393 0.151 0.213
O 4c 0.641 0.753 0.823
O 4c 0.358 0.254 0.680
O 4c 0.627 0.948 0.796
O 4c 0.125 0.952 0.301
O 4c 0.366 0.060 0.665
O 4c 0.620 0.842 0.311
O 4c 0.380 0.347 0.192
O 4c 0.133 0.063 0.833
O 4c 0.607 0.657 0.282
Ru has 6 O at 1.81–2.03 Å; W has 6 O at 1.78–2.19 Å.
Volume 10.79 Å³/atom. Energy 0.0 meV/atom.

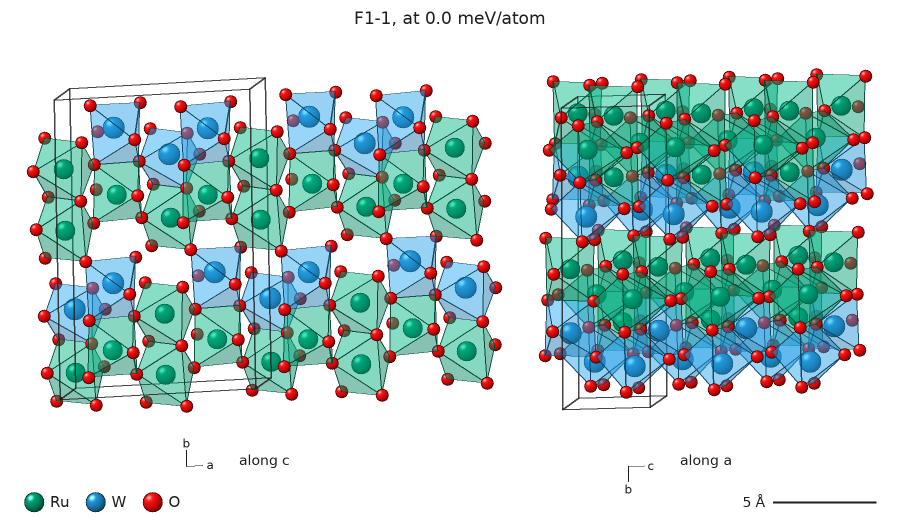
F1-1, at 0.0 meV/atom, seen along c (left) and along a (right), with its conventional cell outlined. Polyhedra are drawn round Ru and W.

The special quasirandom structure of F1, relaxed:
P1; a 8.789, b 8.812, c 9.339, α 105.4, β 105.0, γ 110.3
Ru 0.529 0.437 0.237
Ru 0.408 0.104 0.877
Ru 0.257 0.740 0.502
Ru 0.758 0.237 0.247
Ru 0.108 0.392 0.136
Ru 0.616 0.892 0.865
Ru 0.531 0.449 0.740
Ru 0.411 0.107 0.383
Ru 0.762 0.240 0.749
Ru 0.113 0.398 0.629
W 0.059 0.978 0.511
W 0.615 0.874 0.369
W 0.882 0.605 0.618
W 0.052 0.975 0.014
W 0.268 0.735 0.999
W 0.886 0.605 0.122
O 0.543 0.232 0.279
O 0.394 0.884 0.230
O 0.620 0.102 0.015
O 0.762 0.456 0.214
O 0.576 0.669 0.226
O 0.085 0.170 0.977
O 0.834 0.919 0.519
O 0.430 0.299 0.026
O 0.470 0.774 0.463
O 0.724 0.026 0.285
O 0.684 0.568 0.470
O 0.191 0.075 0.720
O 0.963 0.273 0.217
O 0.261 0.957 0.467
O 0.891 0.392 0.486
O 0.046 0.735 0.036
O 0.110 0.607 0.269
O 0.325 0.421 0.269
O 0.928 0.803 0.779
O 0.228 0.537 0.035
O 0.544 0.239 0.778
O 0.399 0.891 0.732
O 0.620 0.107 0.520
O 0.764 0.456 0.716
O 0.572 0.668 0.731
O 0.083 0.171 0.475
O 0.837 0.921 0.020
O 0.431 0.310 0.524
O 0.462 0.767 0.961
O 0.738 0.037 0.784
O 0.691 0.572 0.973
O 0.191 0.074 0.224
O 0.971 0.274 0.713
O 0.260 0.949 0.966
O 0.896 0.392 0.989
O 0.039 0.736 0.537
O 0.110 0.612 0.771
O 0.327 0.415 0.772
O 0.933 0.806 0.280
O 0.230 0.542 0.543
Ru has 6 O at 1.80–2.09 Å; W has 6 O at 1.77–2.16 Å.
Volume 10.76 Å³/atom. Energy +13.2 meV/atom.

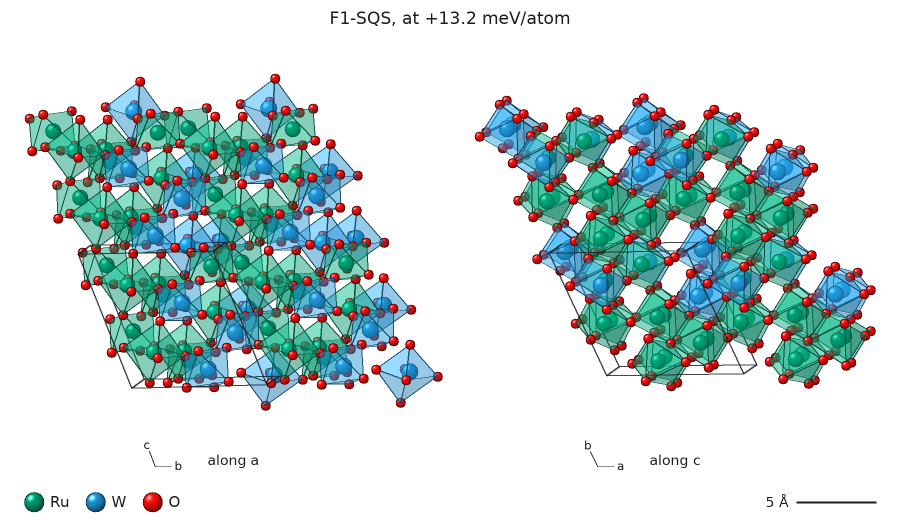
F1-SQS, at +13.2 meV/atom, seen along a (left) and along c (right), with its conventional cell outlined. Polyhedra are drawn round Ru and W.

## Framework F2

Framework F2 was taken from state S257. In its cell of 56 atoms, Ru and W share sites, which gives 8008 arrangements. With the shared sites taken as alike it has space group C2/c, and 8 symmetry operations map the cell on itself. Symmetry leaves 1050 distinct ones, and all were relaxed.

At 300 K, kT = 0.02585 eV. For F2, the 10 largest terms g exp(−ΔE/kT), with ΔE in eV for the cell of 56 atoms above its lowest ordering, and g the number of arrangements that an ordering stands for:
8 × exp(−0.0000/0.02585) = 8
8 × exp(−0.0034/0.02585) = 7.025
8 × exp(−0.0298/0.02585) = 2.522
8 × exp(−0.0357/0.02585) = 2.013
8 × exp(−0.0558/0.02585) = 0.9229
8 × exp(−0.0626/0.02585) = 0.7101
8 × exp(−0.0637/0.02585) = 0.68
8 × exp(−0.0676/0.02585) = 0.5856
8 × exp(−0.0860/0.02585) = 0.2871
8 × exp(−0.0982/0.02585) = 0.1791
The other 1040 orderings add 0.5244.
Z = 23.45, so F = −kT ln Z = -0.0816 eV for the cell, or -1.46 meV/atom. The mean ΔE is 0.0197 eV, so S = ln Z + ⟨ΔE⟩/kT = 3.155 + 0.761 = 3.916 k for the cell, against ln 8008 = 8.988 k for a random arrangement.

At 900 K, kT = 0.07756 eV. For F2, the 10 largest terms g exp(−ΔE/kT), with ΔE in eV for the cell of 56 atoms above its lowest ordering, and g the number of arrangements that an ordering stands for:
8 × exp(−0.0000/0.07756) = 8
8 × exp(−0.0034/0.07756) = 7.661
8 × exp(−0.0298/0.07756) = 5.444
8 × exp(−0.0357/0.07756) = 5.051
8 × exp(−0.0558/0.07756) = 3.894
8 × exp(−0.0626/0.07756) = 3.569
8 × exp(−0.0637/0.07756) = 3.517
8 × exp(−0.0676/0.07756) = 3.347
8 × exp(−0.0860/0.07756) = 2.639
8 × exp(−0.0982/0.07756) = 2.255
The other 1040 orderings add 29.58.
Z = 74.95, so F = −kT ln Z = -0.3348 eV for the cell, or -5.98 meV/atom. The mean ΔE is 0.1092 eV, so S = ln Z + ⟨ΔE⟩/kT = 4.317 + 1.408 = 5.725 k for the cell, against ln 8008 = 8.988 k for a random arrangement.

For F2 against temperature: the mean energy and the free energy of the arrangements (meV/atom above the lowest state, without vibrations), their entropy and heat capacity (k per atom), the lowest ordering's share, and the Warren–Cowley parameters of nearest shared sites (Ru-W), which are negative where unlike neighbours are commoner than by chance. Where the atoms' sizes differ much, that shell can miss the longer bonds, and since the parameters are normalised by the overall composition they can then pass their usual bounds. An ordering's symmetry copies count as arrangements here. A random arrangement's entropy is 0.161 k per atom.
100 K: E +12.3, F +11.9, S 0.052, C 0.008, lowest 58%, α -0.07
200 K: E +12.4, F +11.4, S 0.061, C 0.019, lowest 44%, α -0.06
300 K: E +12.6, F +10.8, S 0.070, C 0.023, lowest 34%, α -0.06
450 K: E +12.9, F +9.8, S 0.080, C 0.026, lowest 24%, α -0.06
600 K: E +13.3, F +8.7, S 0.088, C 0.030, lowest 18%, α -0.06
750 K: E +13.7, F +7.6, S 0.095, C 0.035, lowest 14%, α -0.07
900 K: E +14.2, F +6.3, S 0.102, C 0.040, lowest 11%, α -0.07
1050 K: E +14.8, F +4.9, S 0.109, C 0.045, lowest 8.5%, α -0.07
1200 K: E +15.4, F +3.5, S 0.115, C 0.048, lowest 6.9%, α -0.07
1500 K: E +16.6, F +0.4, S 0.126, C 0.048, lowest 4.6%, α -0.07
1800 K: E +17.8, F -3.0, S 0.134, C 0.043, lowest 3.2%, α -0.07

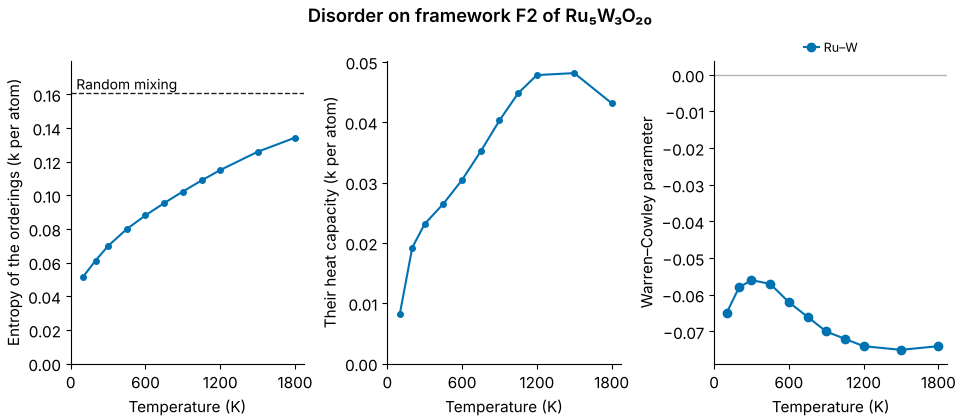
The orderings of framework F2 in equilibrium, without vibrations. Their entropy is 0.070 k per atom at 300 K and 0.102 at 900 K, against 0.161 for random mixing. A negative Warren–Cowley parameter means that unlike neighbours are commoner than by chance.

The lowest ordering of F2:
P1; a 7.648, b 9.308, c 9.395, α 75.3, β 71.7, γ 76.9
Ru 0.955 0.750 0.201
Ru 0.544 0.754 0.295
Ru 0.221 0.508 0.939
Ru 0.471 0.255 0.697
Ru 0.780 0.505 0.552
Ru 0.710 0.993 0.936
Ru 0.958 0.745 0.704
Ru 0.789 0.514 0.052
Ru 0.538 0.743 0.799
Ru 0.708 0.992 0.450
W 0.270 0.991 0.057
W 0.230 0.510 0.441
W 0.479 0.250 0.181
W 0.273 0.992 0.558
W 0.022 0.253 0.313
W 0.023 0.255 0.813
O 0.766 0.637 0.358
O 0.477 0.118 0.058
O 0.728 0.867 0.133
O 0.020 0.385 0.439
O 0.374 0.626 0.459
O 0.630 0.375 0.543
O 0.098 0.125 0.661
O 0.162 0.628 0.276
O 0.419 0.387 0.830
O 0.335 0.876 0.223
O 0.271 0.140 0.358
O 0.983 0.617 0.062
O 0.233 0.360 0.141
O 0.515 0.888 0.435
O 0.883 0.123 0.449
O 0.127 0.878 0.541
O 0.093 0.121 0.164
O 0.651 0.134 0.268
O 0.405 0.380 0.335
O 0.848 0.370 0.230
O 0.268 0.142 0.861
O 0.980 0.608 0.562
O 0.229 0.367 0.641
O 0.513 0.887 0.933
O 0.887 0.122 0.945
O 0.127 0.875 0.039
O 0.598 0.626 0.166
O 0.662 0.131 0.769
O 0.894 0.879 0.331
O 0.843 0.366 0.732
O 0.766 0.637 0.858
O 0.486 0.110 0.562
O 0.733 0.857 0.643
O 0.019 0.390 0.937
O 0.374 0.627 0.957
O 0.618 0.382 0.049
O 0.583 0.616 0.668
O 0.160 0.632 0.770
O 0.918 0.880 0.830
O 0.335 0.871 0.724
Ru has 6 O at 1.80–2.09 Å; W has 6 O at 1.77–2.20 Å.
Volume 10.82 Å³/atom. Energy +12.3 meV/atom.

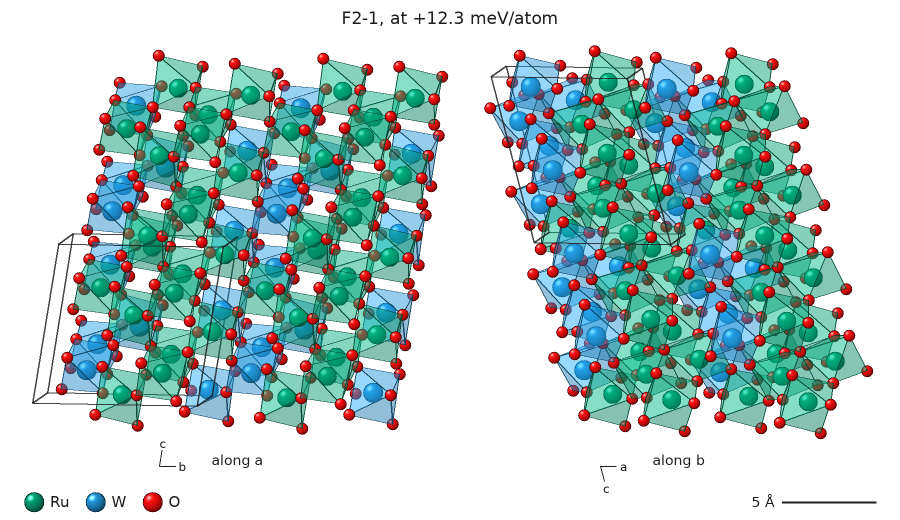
F2-1, at +12.3 meV/atom, seen along a (left) and along b (right), with its conventional cell outlined. Polyhedra are drawn round Ru and W.

The special quasirandom structure of F2, relaxed:
P1; a 7.592, b 9.303, c 9.423, α 75.3, β 72.0, γ 77.2
Ru 0.963 0.755 0.195
Ru 0.287 0.993 0.055
Ru 0.541 0.756 0.293
Ru 0.471 0.246 0.192
Ru 0.214 0.500 0.957
Ru 0.790 0.511 0.545
Ru 0.700 0.992 0.951
Ru 0.779 0.508 0.056
Ru 0.539 0.742 0.801
Ru 0.708 0.992 0.441
W 0.233 0.504 0.436
W 0.278 0.002 0.562
W 0.018 0.243 0.308
W 0.477 0.258 0.694
W 0.020 0.254 0.819
W 0.974 0.752 0.696
O 0.769 0.640 0.352
O 0.480 0.113 0.059
O 0.734 0.865 0.138
O 0.022 0.387 0.434
O 0.372 0.627 0.456
O 0.623 0.376 0.544
O 0.091 0.122 0.663
O 0.166 0.627 0.272
O 0.414 0.378 0.832
O 0.336 0.871 0.229
O 0.271 0.137 0.361
O 0.979 0.613 0.064
O 0.239 0.359 0.143
O 0.514 0.884 0.437
O 0.878 0.122 0.456
O 0.126 0.877 0.541
O 0.087 0.123 0.169
O 0.659 0.125 0.273
O 0.416 0.380 0.336
O 0.838 0.369 0.235
O 0.260 0.143 0.858
O 0.983 0.618 0.560
O 0.227 0.363 0.639
O 0.516 0.880 0.937
O 0.877 0.123 0.948
O 0.128 0.873 0.046
O 0.582 0.626 0.161
O 0.654 0.127 0.768
O 0.915 0.880 0.334
O 0.850 0.370 0.727
O 0.771 0.633 0.855
O 0.472 0.117 0.563
O 0.730 0.859 0.638
O 0.019 0.387 0.943
O 0.371 0.627 0.949
O 0.625 0.378 0.051
O 0.595 0.618 0.662
O 0.153 0.628 0.771
O 0.909 0.875 0.829
O 0.336 0.873 0.724
Ru has 6 O at 1.81–2.09 Å; W has 6 O at 1.77–2.17 Å.
Volume 10.80 Å³/atom. Energy +23.9 meV/atom.

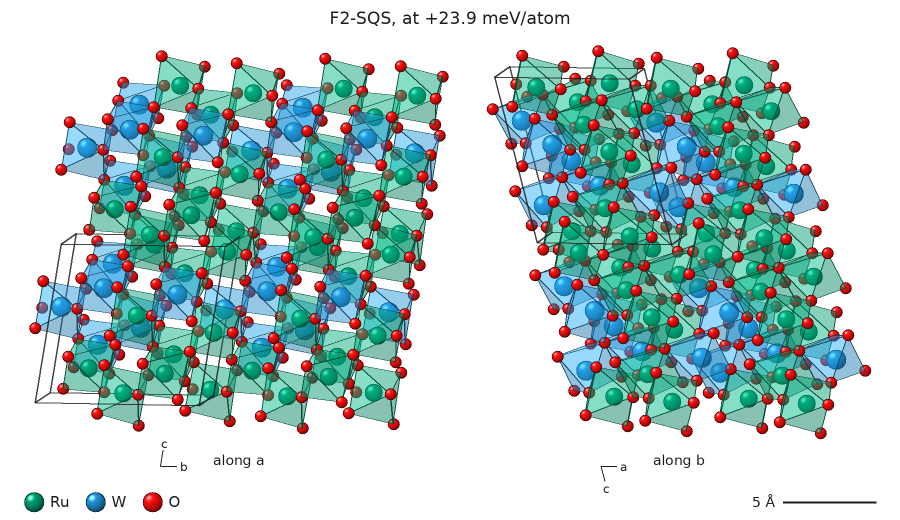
F2-SQS, at +23.9 meV/atom, seen along a (left) and along b (right), with its conventional cell outlined. Polyhedra are drawn round Ru and W.

## Framework F3

Framework F3 was taken from state S524. In its cell of 56 atoms, Ru and W share sites, which gives 8008 arrangements. With the shared sites taken as alike it has space group C2/m, and 8 symmetry operations map the cell on itself. Symmetry leaves 1080 distinct ones, and all were relaxed.

At 300 K, kT = 0.02585 eV. For F3, the 10 largest terms g exp(−ΔE/kT), with ΔE in eV for the cell of 56 atoms above its lowest ordering, and g the number of arrangements that an ordering stands for:
2 × exp(−0.0000/0.02585) = 2
8 × exp(−0.2400/0.02585) = 0.0007446
8 × exp(−0.2407/0.02585) = 0.0007224
2 × exp(−0.2521/0.02585) = 0.0001166
8 × exp(−0.3780/0.02585) = 3.572e-06
8 × exp(−0.4244/0.02585) = 5.943e-07
8 × exp(−0.4671/0.02585) = 1.138e-07
8 × exp(−0.4906/0.02585) = 4.592e-08
8 × exp(−0.4944/0.02585) = 3.955e-08
2 × exp(−0.4594/0.02585) = 3.829e-08
The other 1070 orderings add 4.165e-08.
Z = 2.002, so F = −kT ln Z = -0.0179 eV for the cell, or -0.32 meV/atom. The mean ΔE is 0.0002 eV, so S = ln Z + ⟨ΔE⟩/kT = 0.694 + 0.007 = 0.701 k for the cell, against ln 8008 = 8.988 k for a random arrangement.

At 900 K, kT = 0.07756 eV. For F3, the 10 largest terms g exp(−ΔE/kT), with ΔE in eV for the cell of 56 atoms above its lowest ordering, and g the number of arrangements that an ordering stands for:
2 × exp(−0.0000/0.07756) = 2
8 × exp(−0.2400/0.07756) = 0.3626
8 × exp(−0.2407/0.07756) = 0.3589
2 × exp(−0.2521/0.07756) = 0.07755
8 × exp(−0.3780/0.07756) = 0.06115
8 × exp(−0.4244/0.07756) = 0.03363
8 × exp(−0.4671/0.07756) = 0.01939
8 × exp(−0.4906/0.07756) = 0.01432
8 × exp(−0.4944/0.07756) = 0.01363
8 × exp(−0.4969/0.07756) = 0.0132
The other 1070 orderings add 0.05202.
Z = 3.006, so F = −kT ln Z = -0.0854 eV for the cell, or -1.52 meV/atom. The mean ΔE is 0.0975 eV, so S = ln Z + ⟨ΔE⟩/kT = 1.101 + 1.257 = 2.358 k for the cell, against ln 8008 = 8.988 k for a random arrangement.

For F3 against temperature: the mean energy and the free energy of the arrangements (meV/atom above the lowest state, without vibrations), their entropy and heat capacity (k per atom), the lowest ordering's share, and the Warren–Cowley parameters of nearest shared sites (Ru-W), which are negative where unlike neighbours are commoner than by chance. Where the atoms' sizes differ much, that shell can miss the longer bonds, and since the parameters are normalised by the overall composition they can then pass their usual bounds. An ordering's symmetry copies count as arrangements here. A random arrangement's entropy is 0.161 k per atom.
100 K: E +3.8, F +3.7, S 0.012, C 0.000, lowest 100%, α -0.87
200 K: E +3.8, F +3.6, S 0.012, C 0.000, lowest 100%, α -0.87
300 K: E +3.8, F +3.4, S 0.013, C 0.001, lowest 100%, α -0.87
450 K: E +3.8, F +3.3, S 0.015, C 0.013, lowest 98%, α -0.86
600 K: E +4.1, F +3.0, S 0.021, C 0.034, lowest 92%, α -0.84
750 K: E +4.7, F +2.7, S 0.031, C 0.054, lowest 80%, α -0.80
900 K: E +5.5, F +2.2, S 0.042, C 0.068, lowest 67%, α -0.75
1050 K: E +6.5, F +1.6, S 0.053, C 0.077, lowest 53%, α -0.69
1200 K: E +7.5, F +0.9, S 0.064, C 0.083, lowest 42%, α -0.62
1500 K: E +9.7, F -1.0, S 0.083, C 0.084, lowest 25%, α -0.50
1800 K: E +11.8, F -3.4, S 0.098, C 0.078, lowest 15%, α -0.40

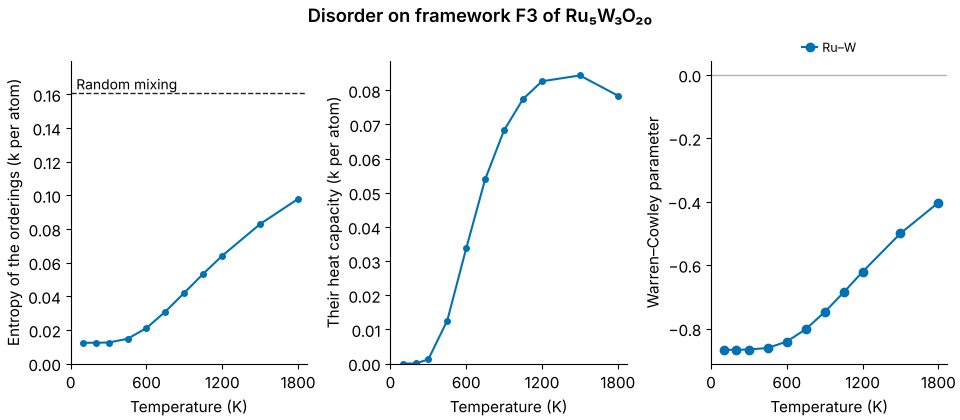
The orderings of framework F3 in equilibrium, without vibrations. Their entropy is 0.013 k per atom at 300 K and 0.042 at 900 K, against 0.161 for random mixing. A negative Warren–Cowley parameter means that unlike neighbours are commoner than by chance.

The lowest ordering of F3:
C2; a 9.994, b 14.799, c 4.625, α 90.0, β 117.3, γ 90.0
Ru 2a 0.000 0.452 0.000
Ru 4c 0.758 0.350 0.272
Ru 2b 0.500 0.257 0.500
Ru 2a 0.000 0.247 0.000
W 2a 0.000 0.030 0.000
W 4c 0.736 0.136 0.231
O 4c 0.890 0.348 0.068
O 4c 0.653 0.247 0.966
O 4c 0.867 0.246 0.541
O 4c 0.627 0.051 0.955
O 4c 0.132 0.058 0.442
O 4c 0.870 0.439 0.571
O 4c 0.614 0.160 0.414
O 4c 0.886 0.145 0.068
O 4c 0.627 0.451 0.970
O 4c 0.616 0.339 0.422
Ru has 6 O at 1.81–2.06 Å; W has 6 O at 1.77–2.17 Å.
Volume 10.85 Å³/atom. Energy +3.8 meV/atom.

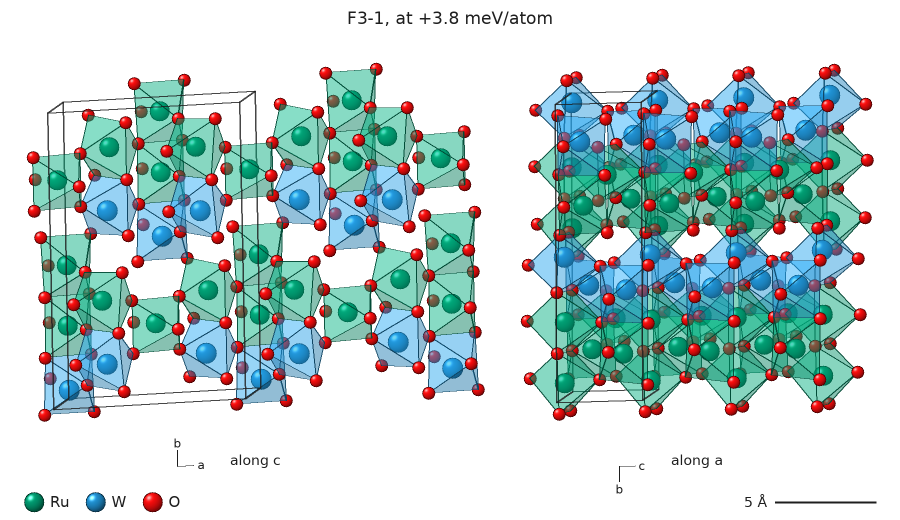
F3-1, at +3.8 meV/atom, seen along c (left) and along a (right), with its conventional cell outlined. Polyhedra are drawn round Ru and W.

The special quasirandom structure of F3, relaxed:
P1; a 8.820, b 8.825, c 9.361, α 104.9, β 105.5, γ 110.7
Ru 0.902 0.605 0.878
Ru 0.242 0.743 0.750
Ru 0.751 0.246 0.501
Ru 0.403 0.097 0.634
Ru 0.969 0.034 0.000
Ru 0.113 0.400 0.882
Ru 0.529 0.437 0.987
Ru 0.256 0.758 0.251
Ru 0.753 0.244 0.996
Ru 0.398 0.100 0.125
W 0.982 0.050 0.512
W 0.116 0.392 0.367
W 0.540 0.450 0.501
W 0.611 0.872 0.122
W 0.892 0.614 0.368
W 0.612 0.875 0.627
O 0.759 0.458 0.965
O 0.099 0.595 0.514
O 0.887 0.381 0.732
O 0.531 0.230 0.530
O 0.328 0.426 0.522
O 0.819 0.932 0.283
O 0.081 0.191 0.229
O 0.685 0.561 0.715
O 0.230 0.544 0.789
O 0.969 0.252 0.969
O 0.421 0.300 0.772
O 0.928 0.818 0.014
O 0.741 0.028 0.534
O 0.046 0.728 0.792
O 0.623 0.108 0.768
O 0.276 0.947 0.712
O 0.407 0.894 0.982
O 0.581 0.674 0.981
O 0.175 0.068 0.479
O 0.461 0.771 0.709
O 0.767 0.470 0.471
O 0.109 0.605 0.025
O 0.890 0.383 0.236
O 0.536 0.232 0.028
O 0.324 0.420 0.013
O 0.815 0.916 0.773
O 0.082 0.183 0.721
O 0.689 0.565 0.218
O 0.228 0.542 0.289
O 0.974 0.260 0.472
O 0.434 0.312 0.286
O 0.923 0.822 0.517
O 0.747 0.029 0.031
O 0.042 0.723 0.289
O 0.622 0.116 0.271
O 0.281 0.953 0.211
O 0.404 0.892 0.484
O 0.575 0.667 0.476
O 0.186 0.080 0.989
O 0.467 0.774 0.211
Ru has 6 O at 1.81–2.04 Å; W has 6 O at 1.77–2.19 Å.
Volume 10.80 Å³/atom. Energy +30.2 meV/atom.

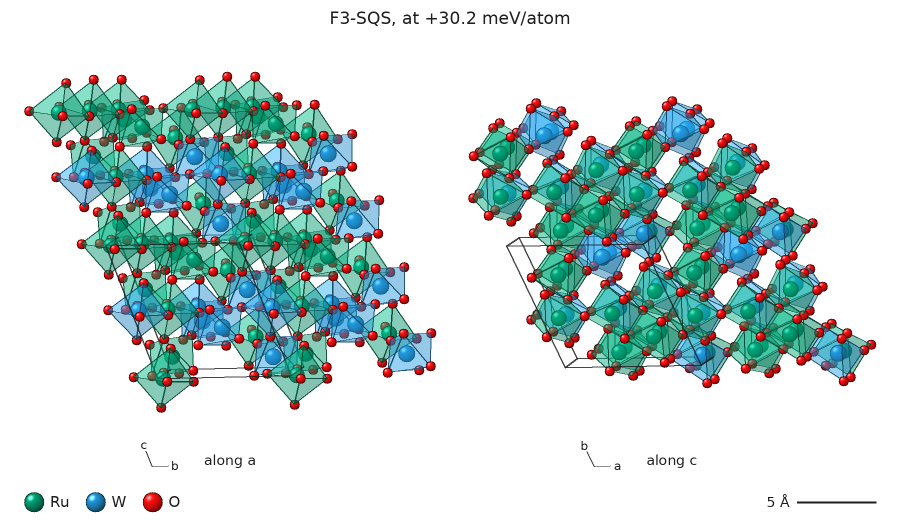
F3-SQS, at +30.2 meV/atom, seen along a (left) and along c (right), with its conventional cell outlined. Polyhedra are drawn round Ru and W.

## Competing phases

37 phases of these elements were relaxed in the same potential. They are known or predicted structures, some with an element swapped. The lowest mixture of them with the composition Ru5W3O20, by shares of the atoms, with formation energies in eV per atom:
0.4286 of WO3 (P21/c), -2.1693
0.5357 of RuO2 (P42/mnm), -1.0403
0.0357 of O2 (C2/m), -0.0001
The mixture's formation energy is -1.4870 and that of the lowest state of Ru5W3O20 is -1.4192 eV per atom, so the crystal lies 67.8 meV/atom above the mixture at 0 K, without zero-point energy. At 0 K in this potential, Ru5W3O20 is unstable against decomposition into WO3, RuO2 and O2. A competing phase that the list lacks would raise that height.

Other phases, with the space group that each started in, its formation energy in eV per atom and its height in meV per atom above that mixture's plane:
WO3 (Pbcn) -2.169, 0
WO3 (P-1) -2.169, 0
O2 (P41212) 0.001, +1
WO3 (P-421m) -2.167, +2
RuO2 (Pa-3) -0.994, +46
W10O29 (P2/m) -2.155, +70
W9O26 (P2/c) -2.161, +70
Ru2O5 (C2/c) -0.819, +73
W8O23 (P2/c) -2.158, +81
RuO4 (P-43n) -0.474, +151
RuO4 (C2/c) -0.473, +151
W17O47 (P2/m) -2.149, +156
W18O49 (P2/m) -2.145, +186
W3O8 (Pbam) -2.113, +254
W3O8 (Cmmm) -2.096, +271
W8O21 (Pbam) -2.123, +271
W2O5 (Cmmm) -2.023, +456
WO2 (Pnma) -2.017, +875
WO2 (P21/c) -2.001, +891
WO2 (P42/mnm) -1.912, +981
Ru (P63/mmc) 0.000, +3121
Ru (Fm-3m) 0.111, +3231
Ru7W (P-3m1) -0.033, +3782
Ru5W (P-62m) -0.025, +4022
Ru13W3 (P-6m2) -0.044, +4118
Ru3W (P63/mmc) -0.050, +4460
RuW2 (P42/mnm) 0.069, +6894
W (Im-3m) 0.000, +8677
W (Pm-3n) 0.142, +8819
W (P1) 0.303, +8980
W (Fm-3m) 0.508, +9186

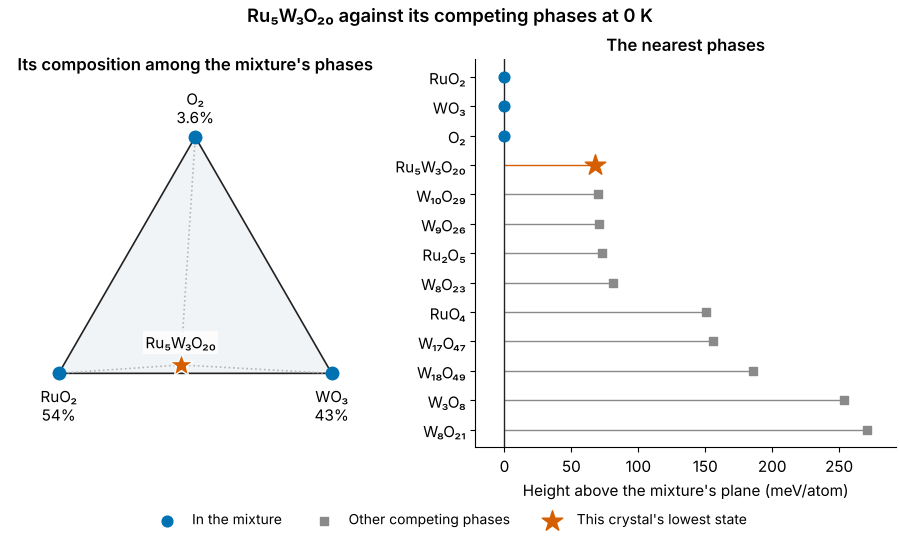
At 0 K the lowest state of Ru5W3O20 lies 67.8 meV/atom above the lowest mixture of the competing phases that were tried, which by shares of the atoms is 54% RuO2, 43% WO3 and 3.6% O2. On the right, the lowest form of each nearby phase is set against a plane through the mixture's energies.

## The polymorphs against temperature

A polymorph is one ordered structure, or one framework with all its orderings, and states of nearly the same structure count as one. Its free energy is its static energy, with the free energy of its own orderings if it has any, plus harmonic vibrations, which for a framework are interpolated between those of up to three orderings. The symmetry copies of a framework's lowest ordering don't count as entropy in it. Polymorphs don't mix: at each temperature the crystal takes the one of lowest free energy. The harmonic estimate flatters floppy frameworks, above all when hot, and knows nothing of melting. Orderings are worked out for only a few frameworks at most, so any other polymorph has no entropy of mixing, and its free energy is an upper bound.

The polymorphs in order of free energy at 300 K, with the space group (at a tolerance of its own, so it can differ from the other tables') and the volume in Å³/atom of the lowest state, and the energy in meV per atom above the products: static, and then the free energy at 100, 300, 600 and 900 K:
F1, C2, 10.79: +67.8; +69.3, +76.2, +86.7, +95.8 (orderings of one framework)
F3, C2, 10.85: +71.5; +72.1, +78.9, +88.8, +97.1 (orderings of one framework)
F2, P1, 10.82: +80.0; +79.3, +85.1, +92.5, +98.6 (orderings of one framework)
S617, C2, 10.77: +85.2; +85.9, +93.0, +103.4, +113.4 (vibrations borrowed from the most alike state)
S1124, C2, 10.82: +93.3; +93.6, +100.5, +110.7, +120.4 (vibrations borrowed from the most alike state)
S1240, C2, 11.52: +97.6; +96.2, +102.3, +110.7, +118.3 (vibrations borrowed from the most alike state)
S1283, P1, 11.14: +99.3; +97.8, +102.8, +109.4, +115.5
S1208, P1, 10.94: +95.6; +96.5, +103.6, +113.8, +121.5 (vibrations borrowed from the most alike state)
S1327, P1, 11.02: +105.0; +103.5, +108.5, +115.1, +121.1 (vibrations borrowed from the most alike state)
S1311, P1, 10.90: +101.9; +101.7, +108.5, +118.3, +127.5 (vibrations borrowed from the most alike state)
S1340, Cm, 11.38: +107.5; +106.0, +112.1, +120.5, +128.1 (vibrations borrowed from the most alike state)
S1345, P1, 10.98: +107.7; +108.0, +115.0, +125.2, +134.8 (vibrations borrowed from the most alike state)
S1342, P1, 10.89: +107.7; +108.0, +115.0, +124.3, +133.0 (vibrations borrowed from the most alike state)
S1371, P1, 11.05: +114.2; +112.7, +117.7, +124.3, +130.3 (vibrations borrowed from the most alike state)

Would Ru5W3O20 split into other compounds? At each temperature in K, its lowest polymorph, that polymorph's free energy in meV per atom above the products', so that it splits where this is positive, and the reaction:
0 (static): S1, +67.8; Ru5W3O20 → 3 WO3 + 5 RuO2 + O (as solid O2)
100: F1, +69.3; 2 Ru5W3O20 → 6 WO3 + 10 RuO2 + O2 (gas)
200: F1, +72.7; 2 Ru5W3O20 → 6 WO3 + 10 RuO2 + O2 (gas)
300: F1, +76.2; 2 Ru5W3O20 → 6 WO3 + 10 RuO2 + O2 (gas)
450: F1, +81.5; 2 Ru5W3O20 → 10 RuO2 + 6 WO3 + O2 (gas)
600: F1, +86.7; 2 Ru5W3O20 → 10 RuO2 + 6 WO3 + O2 (gas)
750: F1, +91.6; 2 Ru5W3O20 → 10 RuO2 + 6 WO3 + O2 (gas)
900: F1, +95.8; 2 Ru5W3O20 → 10 RuO2 + 6 WO3 + O2 (gas)

In this potential, at 100, 200, 300, 450, 600, 750 and 900 K Ru5W3O20 is unstable, and would split into RuO2, WO3 and O2 gas. The products are the lowest mixture of the competing phases at each temperature, as ordered harmonic solids or ideal gases at 1 bar. There are no liquids, so a temperature at which a gas appears is rough. They form no solid solutions, which flatters a hot crystal. Nothing here says how fast it would split.

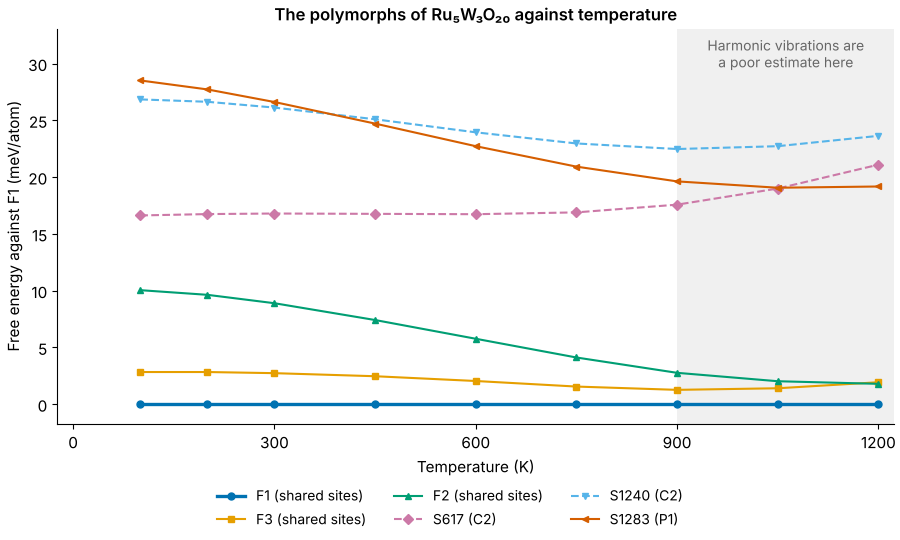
The free energies of the 6 polymorphs that come nearest to the lowest at some temperature up to 900 K, each with harmonic vibrations and any orderings of its own. The lowest is F1 from 100 to 900 K. The next is F3 at 300 K, 2.7 meV/atom higher, and F3 at 900 K, 1.3 meV/atom higher. Dashed lines are rough: S617 and S1240 have a like state's vibrations.

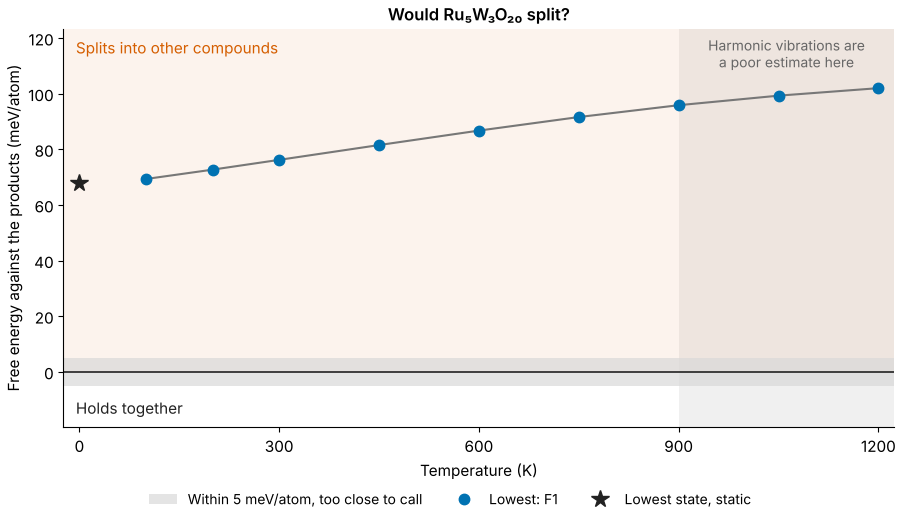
The free energy of the lowest polymorph against the lowest products at each temperature, in the learned potential with harmonic vibrations on both sides. It lies at +76.2 meV/atom at 300 K and +95.8 at 900 K. The products are RuO2, WO3 and O2 gas at 300 K, and the same at 900 K. They form no solid solutions, and nothing is allowed to melt.
